# Thermal conductivity of the lattice: Sc2SnI8, polymorph F1

The DFT runs are in VASP (r²SCAN+rVV10).

The nominal charges in Sc2SnI8 are Sc +3, Sn +2 and I -1.

The phonons here are calculated in the learned interatomic potential that was used for the structure search.

Phonons carry heat in two ways. Each mode travels as a particle until it is scattered, which gives κ = Σ c·v·v·τ/V from its heat capacity c, group velocity v and lifetime τ. Where branches lie closer together than their widths, heat also passes between them like a wave. That second part, the coherence, comes from the terms of the Green–Kubo formula that join two different branches at one wave vector, each weighted by a Lorentzian of their difference in frequency with the sum of their widths. It is negligible in simple crystals, but its share grows with temperature, and it can dominate in large or soft cells. Both need the modes' widths, and so the cubic part of the energy.

Polymorph F1's values are those of ordering F1-1 (P-1, 22 atoms) alone. It stands for 100% of the weight at 300 K, which is its own and that of any other orderings that weren't calculated and are assigned to it. It is periodic, so disorder among the sites isn't included.

## Polymorph F1

The structure (22 atoms in the primitive cell) is at rest in the potential, and its harmonic constants come from a supercell of 1144 atoms.

### How anharmonic it is

Six supercells were drawn at each temperature from the harmonic phonons' own distribution of displacements, with zero-point motion and without modes under 0.3 THz. The measure is the rms of the force that the harmonic constants miss, over the rms of the whole force. The test's supercell is smaller than the phonons', and has harmonic constants of its own. Perturbation theory is taken here to be rough where that passes 0.4.

| T (K) | All atoms | Sc | Sn | I |
| --- | --- | --- | --- | --- |
| 100 | 0.159 | 0.152 | 0.175 | 0.162 |
| 300 | 0.251 | 0.246 | 0.294 | 0.246 |
| 600 | 0.367 | 0.339 | 0.443 | 0.363 |

### Third-order force constants

Each atom of the primitive cell was moved by ±0.03 Å along each axis, together with each atom within 6.67 Å of it, in a supercell of 88 atoms. That took 22,536 supercells. From the force F on a third atom, Φ = −[F(+,+) − F(+,−) − F(−,+) + F(−,−)]/(4h²), where h is the step. The constants were kept for the 8,770 ordered sets of three atoms, the first in the primitive cell, that all lie within that range of one another. They should not depend on the order of the three, and averaging over the orders changed them by 1.38%. They should also sum to zero over any one atom, since moving the whole crystal costs nothing. The cut-off breaks that rule slightly, and restoring it changed them by 2.00%.

### Widths

A mode decays into two others, or merges with one, at a rate given by the golden rule, and its width is that rate over 2π. The sum runs over a mesh of 288 wave vectors, of which 146 are distinct, with tetrahedra for the conservation of energy. Natural isotopes add a width that doesn't depend on temperature. Widths here are full widths in THz, and a lifetime is τ = 1/(2π × width). These are the optical modes at Γ. The rule fails for a mode that is wider than its frequency, and overstates the isotopes' width in a flat branch. No separate long-range electric term is added to the phonons, so the splitting of longitudinal from transverse optical modes is missing at Γ and rough near it.

| Mode | THz | Width at 100 K | 300 K | 600 K | From isotopes | Lifetime at 300 K (ps) |
| --- | --- | --- | --- | --- | --- | --- |
| 4 | 0.59 | 0.0044 | 0.0140 | 0.0281 | 0.0000 | 11.4 |
| 5 | 0.61 | 0.0066 | 0.0207 | 0.0417 | 0.0000 | 7.67 |
| 6 | 0.72 | 0.0047 | 0.0149 | 0.0300 | 0.0000 | 10.6 |
| 7 | 0.80 | 0.0072 | 0.0227 | 0.0456 | 0.0000 | 7.02 |
| 8 | 0.98 | 0.0073 | 0.0232 | 0.0467 | 0.0001 | 6.83 |
| 9 | 1.18 | 0.0098 | 0.0307 | 0.0616 | 0.0000 | 5.19 |
| 10 | 1.23 | 0.0062 | 0.0195 | 0.0393 | 0.0000 | 8.14 |
| 11 | 1.31 | 0.0103 | 0.0321 | 0.0645 | 0.0001 | 4.94 |
| 12 | 1.34 | 0.0102 | 0.0320 | 0.0643 | 0.0000 | 4.98 |
| 13 | 1.36 | 0.0098 | 0.0310 | 0.0623 | 0.0000 | 5.14 |
| 14 | 1.45 | 0.0086 | 0.0264 | 0.0530 | 0.0000 | 6.02 |
| 15 | 1.48 | 0.0082 | 0.0257 | 0.0516 | 0.0000 | 6.19 |
| 16 | 1.52 | 0.0101 | 0.0315 | 0.0632 | 0.0000 | 5.06 |
| 17 | 1.61 | 0.0106 | 0.0357 | 0.0724 | 0.0000 | 4.45 |
| 18 | 1.68 | 0.0102 | 0.0323 | 0.0650 | 0.0001 | 4.92 |
| 19 | 1.72 | 0.0107 | 0.0333 | 0.0669 | 0.0000 | 4.78 |
| 20 | 1.75 | 0.0115 | 0.0365 | 0.0735 | 0.0000 | 4.35 |
| 21 | 1.79 | 0.0106 | 0.0334 | 0.0671 | 0.0000 | 4.76 |
| 22 | 1.91 | 0.0178 | 0.0563 | 0.1133 | 0.0002 | 2.82 |
| 23 | 2.01 | 0.0167 | 0.0524 | 0.1053 | 0.0003 | 3.02 |
| 24 | 2.03 | 0.0151 | 0.0460 | 0.0921 | 0.0001 | 3.45 |
| 25 | 2.06 | 0.0120 | 0.0376 | 0.0756 | 0.0001 | 4.22 |
| 26 | 2.14 | 0.0107 | 0.0338 | 0.0680 | 0.0000 | 4.71 |
| 27 | 2.17 | 0.0122 | 0.0374 | 0.0751 | 0.0000 | 4.25 |
| 28 | 2.23 | 0.0157 | 0.0485 | 0.0974 | 0.0000 | 3.28 |
| 29 | 2.32 | 0.0159 | 0.0492 | 0.0987 | 0.0001 | 3.23 |
| 30 | 2.35 | 0.0202 | 0.0622 | 0.1248 | 0.0002 | 2.55 |
| 31 | 2.40 | 0.0178 | 0.0547 | 0.1098 | 0.0000 | 2.91 |
| 32 | 2.44 | 0.0129 | 0.0400 | 0.0802 | 0.0000 | 3.98 |
| 33 | 2.53 | 0.0125 | 0.0382 | 0.0766 | 0.0000 | 4.17 |
| 34 | 2.57 | 0.0097 | 0.0296 | 0.0593 | 0.0000 | 5.38 |
| 35 | 2.68 | 0.0165 | 0.0553 | 0.1120 | 0.0002 | 2.86 |
| 36 | 2.70 | 0.0198 | 0.0665 | 0.1348 | 0.0001 | 2.39 |
| 37 | 2.70 | 0.0213 | 0.0724 | 0.1468 | 0.0000 | 2.20 |
| 38 | 2.71 | 0.0135 | 0.0446 | 0.0902 | 0.0001 | 3.56 |
| 39 | 2.78 | 0.0143 | 0.0447 | 0.0899 | 0.0000 | 3.56 |
| 40 | 2.97 | 0.0191 | 0.0623 | 0.1258 | 0.0000 | 2.55 |
| 41 | 2.98 | 0.0308 | 0.0969 | 0.1951 | 0.0001 | 1.64 |
| 42 | 3.03 | 0.0155 | 0.0491 | 0.0990 | 0.0001 | 3.24 |
| 43 | 3.04 | 0.0276 | 0.0856 | 0.1720 | 0.0000 | 1.86 |
| 44 | 3.09 | 0.0191 | 0.0601 | 0.1209 | 0.0000 | 2.65 |
| 45 | 3.13 | 0.0228 | 0.0697 | 0.1397 | 0.0001 | 2.28 |
| 46 | 3.25 | 0.0269 | 0.0852 | 0.1716 | 0.0014 | 1.84 |
| 47 | 3.52 | 0.0283 | 0.0962 | 0.1953 | 0.0041 | 1.59 |
| 48 | 3.60 | 0.0402 | 0.1398 | 0.2842 | 0.0023 | 1.12 |
| 49 | 3.62 | 0.0239 | 0.0806 | 0.1634 | 0.0001 | 1.97 |
| 50 | 3.63 | 0.0202 | 0.0680 | 0.1377 | 0.0000 | 2.34 |
| 51 | 3.68 | 0.0158 | 0.0491 | 0.0986 | 0.0000 | 3.24 |
| 52 | 3.73 | 0.0242 | 0.0774 | 0.1560 | 0.0000 | 2.06 |
| 53 | 3.91 | 0.0227 | 0.0677 | 0.1355 | 0.0165 | 1.89 |
| 54 | 3.99 | 0.0422 | 0.1261 | 0.2523 | 0.0040 | 1.22 |
| 55 | 5.26 | 0.0684 | 0.2163 | 0.4360 | 0.0000 | 0.736 |
| 56 | 5.33 | 0.0576 | 0.1762 | 0.3535 | 0.0000 | 0.903 |
| 57 | 5.92 | 0.0675 | 0.1945 | 0.3878 | 0.0000 | 0.818 |
| 58 | 6.26 | 0.1297 | 0.3405 | 0.6715 | 0.0001 | 0.467 |
| 59 | 6.27 | 0.1686 | 0.4424 | 0.8725 | 0.0000 | 0.360 |
| 60 | 6.43 | 0.0506 | 0.1361 | 0.2692 | 0.0000 | 1.17 |
| 61 | 6.45 | 0.0490 | 0.1314 | 0.2598 | 0.0000 | 1.21 |
| 62 | 6.65 | 0.0505 | 0.1368 | 0.2708 | 0.0000 | 1.16 |
| 63 | 7.16 | 0.0345 | 0.0893 | 0.1757 | 0.0000 | 1.78 |
| 64 | 7.38 | 0.0328 | 0.0850 | 0.1674 | 0.0000 | 1.87 |
| 65 | 7.42 | 0.0444 | 0.1150 | 0.2264 | 0.0000 | 1.38 |
| 66 | 7.62 | 0.0588 | 0.1510 | 0.2968 | 0.0000 | 1.05 |

Over the whole mesh at 300 K, with the branches numbered by frequency and the means weighted by heat capacity:

| Branch | Mean THz | Heat capacity (kJ/(m³ K)) | Mean speed (km/s) | Mean width (THz) | Particle conductivity (mW/(m K)) |
| --- | --- | --- | --- | --- | --- |
| 1 | 0.55 | 16.4 | 0.826 | 0.0141 | 96.3 |
| 2 | 0.62 | 16.4 | 0.735 | 0.0148 | 70.4 |
| 3 | 0.70 | 16.4 | 0.718 | 0.0168 | 62.1 |
| 4 | 0.77 | 16.4 | 0.664 | 0.0184 | 32.4 |
| 5 | 0.84 | 16.4 | 0.626 | 0.0203 | 27.9 |
| 6 | 0.91 | 16.4 | 0.553 | 0.0224 | 20.5 |
| 7 | 1.00 | 16.4 | 0.514 | 0.0240 | 13.6 |
| 8 | 1.07 | 16.4 | 0.472 | 0.0254 | 11.5 |
| 9 | 1.15 | 16.4 | 0.463 | 0.0276 | 9.0 |
| 10 | 1.24 | 16.4 | 0.295 | 0.0260 | 3.6 |
| 11 | 1.30 | 16.4 | 0.292 | 0.0273 | 4.1 |
| 12 | 1.34 | 16.4 | 0.304 | 0.0290 | 3.9 |
| 13 | 1.38 | 16.4 | 0.269 | 0.0303 | 3.3 |
| 14 | 1.42 | 16.4 | 0.338 | 0.0316 | 5.0 |
| 15 | 1.51 | 16.4 | 0.339 | 0.0291 | 5.0 |
| 16 | 1.58 | 16.3 | 0.337 | 0.0328 | 4.2 |
| 17 | 1.63 | 16.3 | 0.335 | 0.0330 | 4.1 |
| 18 | 1.67 | 16.3 | 0.310 | 0.0328 | 3.2 |
| 19 | 1.70 | 16.3 | 0.328 | 0.0337 | 3.5 |
| 20 | 1.75 | 16.3 | 0.351 | 0.0353 | 3.5 |
| 21 | 1.80 | 16.3 | 0.428 | 0.0389 | 5.0 |
| 22 | 1.85 | 16.3 | 0.304 | 0.0446 | 2.6 |
| 23 | 1.90 | 16.3 | 0.380 | 0.0417 | 3.7 |
| 24 | 1.95 | 16.3 | 0.334 | 0.0414 | 3.0 |
| 25 | 2.03 | 16.3 | 0.281 | 0.0423 | 2.1 |
| 26 | 2.07 | 16.3 | 0.269 | 0.0462 | 1.7 |
| 27 | 2.12 | 16.3 | 0.285 | 0.0416 | 2.0 |
| 28 | 2.15 | 16.3 | 0.314 | 0.0434 | 2.5 |
| 29 | 2.24 | 16.3 | 0.265 | 0.0465 | 1.6 |
| 30 | 2.28 | 16.3 | 0.253 | 0.0467 | 1.5 |
| 31 | 2.34 | 16.2 | 0.284 | 0.0495 | 1.7 |
| 32 | 2.38 | 16.2 | 0.199 | 0.0502 | 0.9 |
| 33 | 2.49 | 16.2 | 0.194 | 0.0374 | 1.2 |
| 34 | 2.53 | 16.2 | 0.159 | 0.0394 | 0.7 |
| 35 | 2.63 | 16.2 | 0.115 | 0.0709 | 0.2 |
| 36 | 2.66 | 16.2 | 0.156 | 0.0749 | 0.3 |
| 37 | 2.75 | 16.2 | 0.149 | 0.0485 | 0.5 |
| 38 | 2.78 | 16.2 | 0.157 | 0.0546 | 0.5 |
| 39 | 2.85 | 16.2 | 0.201 | 0.0534 | 0.8 |
| 40 | 2.95 | 16.1 | 0.146 | 0.0703 | 0.3 |
| 41 | 2.99 | 16.1 | 0.164 | 0.0762 | 0.4 |
| 42 | 3.02 | 16.1 | 0.157 | 0.0797 | 0.3 |
| 43 | 3.11 | 16.1 | 0.187 | 0.0630 | 0.6 |
| 44 | 3.16 | 16.1 | 0.189 | 0.0709 | 0.6 |
| 45 | 3.25 | 16.1 | 0.289 | 0.0848 | 1.3 |
| 46 | 3.31 | 16.1 | 0.332 | 0.0874 | 2.0 |
| 47 | 3.54 | 16.0 | 0.195 | 0.0866 | 0.5 |
| 48 | 3.59 | 16.0 | 0.110 | 0.0757 | 0.2 |
| 49 | 3.63 | 16.0 | 0.169 | 0.0752 | 0.6 |
| 50 | 3.66 | 16.0 | 0.112 | 0.0774 | 0.2 |
| 51 | 3.70 | 16.0 | 0.228 | 0.0885 | 1.0 |
| 52 | 3.76 | 15.9 | 0.263 | 0.0892 | 1.1 |
| 53 | 3.90 | 15.9 | 0.175 | 0.0963 | 0.5 |
| 54 | 4.01 | 15.9 | 0.392 | 0.1178 | 1.7 |
| 55 | 5.35 | 15.5 | 0.287 | 0.1576 | 0.6 |
| 56 | 5.40 | 15.5 | 0.277 | 0.1490 | 0.6 |
| 57 | 5.98 | 15.2 | 0.660 | 0.1634 | 3.0 |
| 58 | 6.12 | 15.2 | 0.512 | 0.1820 | 1.6 |
| 59 | 6.43 | 15.1 | 0.578 | 0.2100 | 2.0 |
| 60 | 6.52 | 15.0 | 0.508 | 0.2270 | 1.3 |
| 61 | 6.66 | 15.0 | 0.774 | 0.1743 | 4.5 |
| 62 | 6.82 | 14.9 | 0.833 | 0.1371 | 6.4 |
| 63 | 7.17 | 14.7 | 0.647 | 0.1135 | 3.8 |
| 64 | 7.32 | 14.7 | 0.415 | 0.1093 | 1.7 |
| 65 | 7.50 | 14.6 | 0.455 | 0.1012 | 2.2 |
| 66 | 7.72 | 14.5 | 0.819 | 0.1517 | 5.0 |

The heat capacity comes to 1.06 MJ/(m³ K), and the last column to 0.463 W/(m K). The mean mode moves at 0.36 km/s and has a width of 0.068 THz, against a mean spacing between branches of 8.05/66 = 0.12 THz. Weighted by the particle conductivity, the median speed is 1.08 km/s, the median lifetime 10 ps and the median mean free path 11 nm.

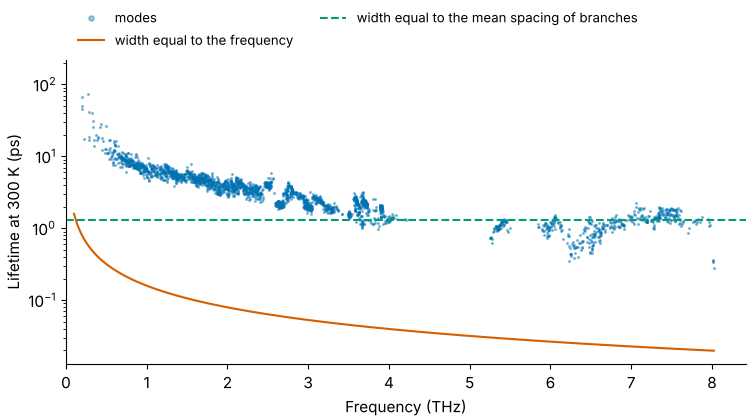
The lifetimes at 300 K of 2,500 modes of F1, picked at random from the mesh's distinct wave vectors. Modes below the dashed line overlap their neighbours, as do some above it where branches crowd. Below the solid line a mode would hardly oscillate, and none of those drawn lies there.

### The conductivity

Conductivities are in W/(m K). x, y and z are the Cartesian axes in which the conventional cell's unit vectors are a = (1.000, 0.000, 0.000), b = (0.458, 0.889, 0.000), c = (0.218, 0.117, 0.969).

| T (K) | xx | yy | zz | yz | xz | xy | Mean as particles | Mean between branches | Mean in total | Width ÷ frequency, capped at 100%, mean by heat capacity |
| --- | --- | --- | --- | --- | --- | --- | --- | --- | --- | --- |
| 50 | 4.079 | 1.587 | 2.851 | −0.393 | 0.344 | −0.056 | 2.815 | 0.024 | 2.839 | 0.3% |
| 100 | 2.049 | 0.791 | 1.408 | −0.206 | 0.153 | −0.026 | 1.363 | 0.053 | 1.416 | 0.7% |
| 150 | 1.426 | 0.554 | 0.983 | −0.150 | 0.099 | −0.016 | 0.916 | 0.072 | 0.988 | 1.1% |
| 200 | 1.116 | 0.435 | 0.777 | −0.122 | 0.073 | −0.011 | 0.691 | 0.085 | 0.776 | 1.5% |
| 300 | 0.806 | 0.315 | 0.577 | −0.095 | 0.048 | −0.007 | 0.463 | 0.103 | 0.566 | 2.3% |
| 400 | 0.652 | 0.255 | 0.480 | −0.082 | 0.035 | −0.005 | 0.348 | 0.114 | 0.463 | 3.0% |
| 500 | 0.561 | 0.220 | 0.424 | −0.074 | 0.027 | −0.004 | 0.279 | 0.123 | 0.402 | 3.8% |
| 600 | 0.502 | 0.198 | 0.388 | −0.069 | 0.022 | −0.004 | 0.233 | 0.130 | 0.363 | 4.5% |
| 750 | 0.443 | 0.176 | 0.354 | −0.064 | 0.017 | −0.003 | 0.186 | 0.138 | 0.324 | 5.7% |
| 900 | 0.405 | 0.163 | 0.332 | −0.060 | 0.014 | −0.003 | 0.155 | 0.144 | 0.300 | 6.8% |

At 300 K the principal values are 0.284, 0.597 and 0.817, and the terms between branches give 18% of the mean. From 300 to 600 K the mean goes as T to the power −0.64, where particles with a classical heat capacity would give −1. The value at 50 K hangs on few modes, and is the least sure.

With the heat capacity C, the mean conductivity gives the diffusivity κ/C, which sets how fast a change of temperature spreads, and the effusivity √(κC), which sets how much heat a surface takes up.

| T (K) | κ (W/(m K)) | C (MJ/(m³ K)) | Diffusivity (mm²/s) | Effusivity (W √s/(m² K)) |
| --- | --- | --- | --- | --- |
| 100 | 1.42 | 0.889 | 1.59 | 1120 |
| 300 | 0.566 | 1.06 | 0.536 | 770 |
| 600 | 0.363 | 1.08 | 0.337 | 620 |

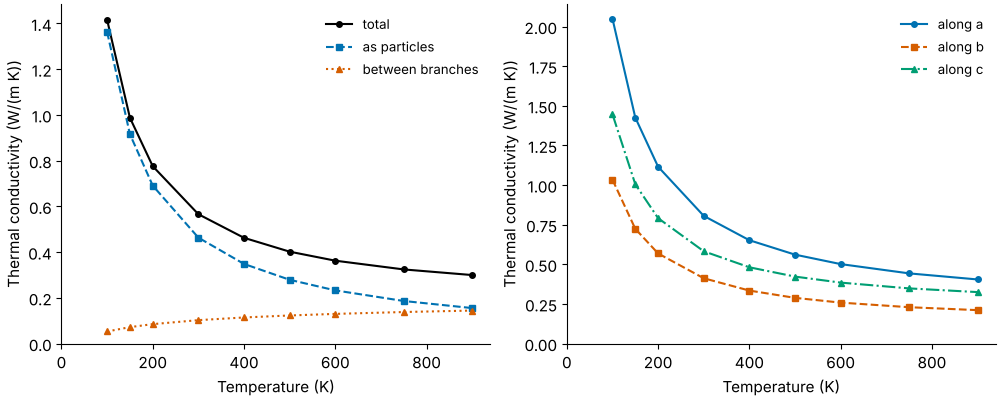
The lattice's thermal conductivity of F1, from the first run (on a mesh, with Lorentzian lines), as the mean over directions with its two parts (left), and in total along the conventional cell's axes (right).

### Which phonons carry it

| Frequency (THz) | Particle conductivity at 300 K (mW/(m K)) |
| --- | --- |
| 0.00 to 0.40 | 104.3 |
| 0.40 to 0.80 | 172.1 |
| 0.80 to 1.21 | 66.6 |
| 1.21 to 1.61 | 30.0 |
| 1.61 to 2.01 | 29.0 |
| 2.01 to 2.41 | 13.1 |
| 2.41 to 2.81 | 3.8 |
| 2.81 to 3.22 | 2.8 |
| 3.22 to 3.62 | 4.0 |
| 3.62 to 4.02 | 3.6 |
| 4.02 to 4.42 | 1.3 |
| 4.42 to 4.82 | 0.0 |
| 4.82 to 5.23 | 0.0 |
| 5.23 to 5.63 | 1.2 |
| 5.63 to 6.03 | 1.9 |
| 6.03 to 6.43 | 4.3 |
| 6.43 to 6.83 | 8.0 |
| 6.83 to 7.24 | 7.5 |
| 7.24 to 7.64 | 6.3 |
| 7.64 to 8.04 | 3.4 |

| Mean free path up to (nm) | Share of the particle conductivity |
| --- | --- |
| 0.48 | 1.3% |
| 0.96 | 5.5% |
| 1.9 | 15.2% |
| 3.9 | 27.9% |
| 7.7 | 41.7% |
| 15 | 59.7% |
| 31 | 74.1% |
| 62 | 89.0% |
| 124 | 93.8% |

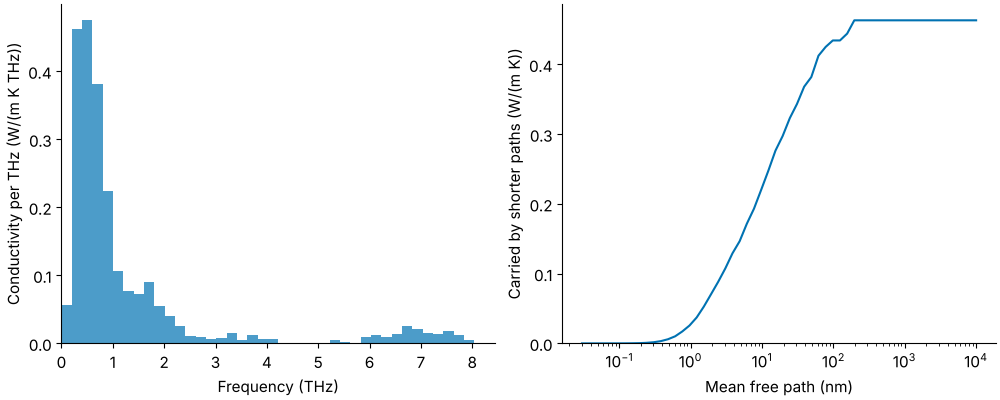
Which phonons of F1 carry the particle part of the conductivity at 300 K, by frequency (left) and accumulated over mean free path (right). Half of it comes from under 0.7 THz, and half from paths shorter than 11 nm.

Walls a distance L apart add a rate of about v/L to each mode. This is the mean conductivity with them, taking the terms between branches as unchanged, beside that of an isotopically pure crystal.

| T (K) | Large crystal | L = 10 nm | L = 30 nm | L = 100 nm | L = 1,000 nm | No isotopes |
| --- | --- | --- | --- | --- | --- | --- |
| 100 | 1.42 | 0.439 | 0.686 | 0.970 | 1.32 | 1.42 |
| 300 | 0.566 | 0.331 | 0.417 | 0.491 | 0.555 | 0.566 |
| 600 | 0.363 | 0.273 | 0.312 | 0.340 | 0.360 | 0.363 |

### Convergence

At 300 K, as means over directions in W/(m K):

| Run | Wave vectors | Range of the constants (Å) | As particles | Between branches | Total |
| --- | --- | --- | --- | --- | --- |
| Main | 288 | 6.67 | 0.463 | 0.103 | 0.566 |
| Coarser mesh | 126 | 6.67 | 0.440 | 0.101 | 0.541 |
| Coarser mesh and shorter range | 126 | 5.48 | 0.527 | 0.096 | 0.624 |

The bar below also uses the test against r²SCAN+rVV10 that was made for the thermal expansion, in which the potential's harmonic forces were 0.99 times DFT's, and its anharmonic ones 0.99 times.

The runs' differences give an error bar on the mean at 300 K. Where the finer mesh gives more, what a mesh misses is taken to go as its spacing. The particle part goes as the harmonic constants to the power 3.5, over the square of the cubic ones, and the coherence roughly as the root of the harmonic ones. Scaling each set to match DFT's forces gives the last two rows.

| Source | Arithmetic | Change (W/(m K)) |
| --- | --- | --- |
| Mesh, carried on to an endless one | (0.566 − 0.541)/(∛(288/126) − 1) | 0.079 |
| Range of the constants | 0.624 − 0.541 | 0.083 |
| The potential against DFT, in the particle part | 0.463 × (0.99²/0.99^3.5 − 1) | 0.007 |
| The potential against DFT, in the coherence | 0.103 × (1/√0.99 − 1) | 0.001 |

The root of the sum of their squares is 0.115 W/(m K).

A finite mesh misses the longest sound waves, and relaxation times treat collisions that keep the crystal momentum as if they resisted the flow. Both tend to make the value too low, and leaving out four-phonon scattering and defects makes it too high.

## The polymorph's values

At 300 K the mean is 0.57 ± 0.11 W/(m K). That bar is the mean's alone, and covers the mesh and the range of the third-order constants, and the potential's difference from DFT. It doesn't cover the harmonic supercell's size, four-phonon scattering, the shift of frequencies with temperature or defects, which may matter more.

At 300 K F1 conducts 0.806, 0.412 and 0.582 W/(m K) along its conventional axes a, b and c. Half of its particle part comes from mean free paths under 11 nm, and grains of 30 nm would bring the mean down to 0.417 W/(m K).

In F1 a shorter range for the third-order constants changes the value by 15%, so it isn't converged in that range. With the force constants interpolated between the supercell's own wave vectors, F1 has imaginary modes down to 0.12i THz, which are left out of any sum that meets them. At q = (−1/18, −1/9, 1/9) in the conventional cell's reciprocal axes, interpolation gives 0.12i THz, and a supercell that holds that wave vector gives 0.20 THz. So that mode is an artefact of the interpolation. For Sn in F1 44% of the rms force isn't harmonic at 600 K, so that element's motion is rough from there. No separate long-range electric term is added to the phonons, so the splitting of longitudinal from transverse optical modes is missing at Γ and rough near it. The values are for a perfect crystal, and assume that the phase survives at each temperature.


